# Adsorption of small molecules: Zn4HI7, polymorph S24

The nominal charges in Zn4HI7 are Zn +2, H -1 and I -1.

## Set-up

The slabs are cut from polymorph S24, as DFT relaxed it. Its indices are those of the surface energies.

The adsorption energy is E = E_both − E_slab − E_molecule, which is negative where the molecule binds. It bears on how the crystal takes to air, and on its use as a sensor or a catalyst.

The face is (001), on its best cut. It is in a slab of 24 atoms whose surface cell is 8.24 by 8.24 Å at 76.8°, with one molecule in it. The sites are searched in PET-MAD, an open machine-learned potential trained on r²SCAN, with the D3 dispersion correction added. In each try the molecule is turned at random, lowered at a random place until it touches, and relaxed together with 8 of the slab's atoms. Those over 4 Å under the top are held. Water is also started split, as OH and H. A molecule counts as split if its own bonds have changed. After each try the molecule is taken away and the face relaxed again. If that lies over 0.05 eV under the clean face, the molecule has also set off a change of the face, and E_slab is the changed face's energy. A try doesn't count if it gains over 6 eV, if it only swaps an H with the slab, or if the molecule or a piece of it ends over 4.5 Å from the slab.

## The search

PET-MAD returned −58.0610 eV for the clean slab, and the following for the molecules alone.

| Molecule | Energy (eV) | Bonds (Å) |
| --- | --- | --- |
| H₂O | −15.3019 | O–H 0.96, O–H 0.96 |
| CO₂ | −24.7570 | C–O 1.16, C–O 1.16 |
| CO | −16.0395 | O–C 1.13 |
| NH₃ | −20.7768 | N–H 1.01, N–H 1.01, N–H 1.01 |

### H₂O

The contacts are the shortest distance from each of the molecule's elements to the slab, and name the molecule's atom first. The height is its mean above the face's outermost atom.

| Started | Ended | Energy (eV) | E_slab (eV) | Adsorption energy (eV) | Its bonds (Å) | Closest contacts (Å) | Height (Å) | Face's largest move (Å) | Counts |
| --- | --- | --- | --- | --- | --- | --- | --- | --- | --- |
| split | whole | −73.6392 | −58.0610 | −0.276 | O–H 0.96, O–H 0.96 | H–I 2.87, O–H 3.15 | −0.91 | 0.11 | yes |
| whole | whole | −73.6387 | −58.0610 | −0.276 | O–H 0.96, O–H 0.96 | H–I 2.84, O–H 3.10 | −0.93 | 0.11 | yes |
| whole | whole | −73.5731 | −58.0610 | −0.210 | O–H 0.96, O–H 0.96 | H–I 3.05, O–I 3.50 | −0.32 | 0.08 | yes |
| whole | whole | −73.5730 | −58.0610 | −0.210 | O–H 0.96, O–H 0.96 | H–I 3.05, O–I 3.52 | −0.27 | 0.11 | yes |
| split | whole | −73.5647 | −58.0610 | −0.202 | O–H 0.96, O–H 0.96 | H–I 3.04, O–I 3.52 | −0.04 | 0.07 | yes |
| whole | whole | −73.5617 | −58.0610 | −0.199 | O–H 0.96, O–H 0.96 | H–I 3.33, O–I 3.58 | 0.04 | 0.12 | yes |
| split | whole | −73.5541 | −58.0610 | −0.191 | O–H 0.97, O–H 0.98 | O–Zn 2.09, H–Zn 2.60 | −0.83 | 1.49 | yes |
| whole | whole | −73.5125 | −58.0610 | −0.150 | O–H 0.96, O–H 0.96 | H–I 3.33, O–I 3.55 | 0.79 | 0.03 | yes |
| whole | whole | −73.5087 | −58.0610 | −0.146 | O–H 0.96, O–H 0.96 | H–I 3.49, O–I 3.60 | 0.95 | 0.06 | yes |
| split | whole | −73.5008 | −58.0610 | −0.138 | O–H 0.96, O–H 0.96 | O–Zn 2.41, H–Zn 2.86 | 0.15 | 0.36 | yes |
| whole | whole | −73.4758 | −58.0610 | −0.113 | O–H 0.96, O–H 0.96 | H–I 2.93, O–I 3.74 | 1.57 | 0.06 | yes |
| split | whole | −73.4645 | −58.0610 | −0.102 | O–H 0.96, O–H 0.96 | H–I 3.19, O–I 3.68 | 1.37 | 0.18 | yes, though still falling |
| split | whole | −73.4544 | −58.0610 | −0.092 | O–H 0.96, O–H 0.96 | H–I 3.08, O–I 3.84 | 2.71 | 0.06 | yes |
| whole | whole | −73.4527 | −58.0610 | −0.090 | O–H 0.96, O–H 0.96 | H–I 3.05, O–I 3.89 | 3.04 | 0.07 | yes |
| whole | whole | −73.4500 | −58.0610 | −0.087 | O–H 0.96, O–H 0.96 | H–I 3.19, O–I 3.89 | 3.25 | 0.04 | yes |
| whole | whole | −73.4498 | −58.0610 | −0.087 | O–H 0.96, O–H 0.96 | H–I 3.28, O–I 3.89 | 2.87 | 0.08 | yes |
| whole | whole | −73.4498 | −58.0610 | −0.087 | O–H 0.96, O–H 0.96 | H–I 3.06, O–I 3.73 | 2.65 | 0.11 | yes |
| whole | whole | −73.4494 | −58.0610 | −0.086 | O–H 0.96, O–H 0.96 | H–I 3.21, O–I 3.92 | 2.51 | 0.06 | yes |
| whole | whole | −73.4472 | −58.0610 | −0.084 | O–H 0.96, O–H 0.96 | H–I 3.36, O–I 3.87 | 1.44 | 0.12 | yes |
| whole | whole | −73.4454 | −58.0610 | −0.082 | O–H 0.96, O–H 0.96 | H–I 3.32, O–I 3.95 | 3.54 | 0.04 | yes |
| split | whole | −73.2885 | −58.0610 | 0.074 | O–H 0.97, O–H 0.99 | O–Zn 1.98, H–I 2.31 | −3.01 | 1.94 | yes |
| split | split | −72.1103 | −58.0610 | 1.253 | O–H 0.96 | H–I 1.85, O–Zn 1.88 | −1.49 | 3.35 | yes, though still falling |
| split | split | −71.7595 | −58.0610 | 1.603 | O–H 0.96 | H–I 1.68, O–Zn 1.82 | −1.16 | 1.91 | yes |
| split | split | −71.7556 | −58.0610 | 1.607 | O–H 0.96 | H–I 1.68, O–Zn 1.83 | −1.20 | 1.93 | yes |
| split | split | −71.1911 | −58.0610 | 2.172 | O–H 0.96 | H–I 1.64, O–Zn 1.83 | −1.21 | 2.27 | yes |
| split | split | −70.5546 | −58.0610 | 2.808 | O–H 0.97 | H–Zn 1.65, O–I 2.10 | 0.66 | 0.59 | yes |
| split | split | −70.4800 | −58.0610 | 2.883 | O–H 0.96 | H–Zn 1.64, O–I 2.11 | 0.62 | 0.70 | yes |
| split | split | −69.8352 | −58.0610 | 3.528 | O–H 0.99 | H–Zn 1.56, O–I 1.97 | 0.16 | 1.94 | yes |

### CO₂

| Started | Ended | Energy (eV) | E_slab (eV) | Adsorption energy (eV) | Its bonds (Å) | Closest contacts (Å) | Height (Å) | Face's largest move (Å) | Counts |
| --- | --- | --- | --- | --- | --- | --- | --- | --- | --- |
| whole | whole | −83.2327 | −58.0610 | −0.415 | C–O 1.16, C–O 1.16 | O–H 3.33, C–I 3.61 | −0.27 | 0.16 | yes |
| whole | whole | −83.2300 | −58.0610 | −0.412 | C–O 1.16, C–O 1.16 | O–H 3.19, C–I 3.68 | −0.27 | 0.15 | yes |
| whole | whole | −83.2038 | −58.0610 | −0.386 | C–O 1.16, C–O 1.16 | O–I 3.84, C–I 3.91 | 0.45 | 0.10 | yes |
| whole | whole | −83.2029 | −58.0610 | −0.385 | C–O 1.16, C–O 1.16 | C–I 3.80, O–I 3.85 | 0.30 | 0.06 | yes |
| whole | whole | −83.1577 | −58.0610 | −0.340 | C–O 1.16, C–O 1.16 | C–I 3.71, O–I 3.80 | 0.92 | 0.09 | yes |
| whole | whole | −83.1325 | −58.0610 | −0.315 | C–O 1.16, C–O 1.16 | O–I 3.86, C–I 4.03 | 1.02 | 0.09 | yes |
| whole | whole | −83.1056 | −58.0610 | −0.288 | C–O 1.16, C–O 1.16 | O–I 3.94, C–I 4.35 | 1.90 | 0.04 | yes |
| whole | whole | −83.1024 | −58.0610 | −0.284 | C–O 1.16, C–O 1.16 | O–I 3.96, C–I 4.03 | 4.00 | 0.04 | yes |
| whole | whole | −83.1009 | −58.0610 | −0.283 | C–O 1.16, C–O 1.16 | C–I 3.84, O–I 4.00 | 3.18 | 0.04 | yes |
| whole | whole | −83.0981 | −58.0610 | −0.280 | C–O 1.16, C–O 1.16 | O–I 3.83, C–I 3.97 | 3.35 | 0.06 | yes |
| whole | whole | −83.0948 | −58.0610 | −0.277 | C–O 1.16, C–O 1.16 | O–I 3.87, C–I 3.94 | 2.59 | 0.04 | yes |
| whole | whole | −83.0901 | −58.0610 | −0.272 | C–O 1.16, C–O 1.16 | O–I 4.04, C–I 4.23 | 3.86 | 0.03 | yes |
| whole | whole | −83.0895 | −58.0610 | −0.272 | C–O 1.16, C–O 1.16 | O–I 3.80, C–I 3.85 | 3.20 | 0.09 | yes |
| whole | whole | −83.0846 | −58.0610 | −0.267 | C–O 1.16, C–O 1.16 | C–I 4.02, O–I 4.15 | 3.59 | 0.04 | yes |

### CO

| Started | Ended | Energy (eV) | E_slab (eV) | Adsorption energy (eV) | Its bonds (Å) | Closest contacts (Å) | Height (Å) | Face's largest move (Å) | Counts |
| --- | --- | --- | --- | --- | --- | --- | --- | --- | --- |
| whole | whole | −74.2943 | −58.0610 | −0.194 | O–C 1.13 | C–H 3.40, O–I 4.06 | −0.19 | 0.16 | yes |
| whole | whole | −74.2703 | −58.0610 | −0.170 | O–C 1.13 | O–I 3.96, C–I 4.11 | 0.54 | 0.10 | yes |
| whole | whole | −74.2661 | −58.0610 | −0.166 | O–C 1.13 | C–I 3.91, O–I 3.94 | 0.33 | 0.08 | yes |
| whole | whole | −74.2654 | −58.0610 | −0.165 | O–C 1.13 | C–I 4.06, O–I 4.07 | 0.70 | 0.03 | yes |
| whole | whole | −74.2353 | −58.0610 | −0.135 | O–C 1.13 | O–I 3.78, C–I 3.96 | 1.07 | 0.05 | yes |
| whole | whole | −74.2307 | −58.0610 | −0.130 | O–C 1.13 | C–I 3.90, O–I 3.97 | 0.46 | 0.06 | yes |
| whole | whole | −74.2229 | −58.0610 | −0.122 | O–C 1.13 | C–I 3.92, O–I 3.92 | 1.43 | 0.05 | yes |
| whole | whole | −74.2172 | −58.0610 | −0.117 | O–C 1.13 | C–I 4.01, O–I 4.11 | 3.42 | 0.05 | yes |
| whole | whole | −74.2047 | −58.0610 | −0.104 | O–C 1.13 | C–I 3.83, O–I 4.03 | 3.29 | 0.06 | yes |
| whole | whole | −74.2031 | −58.0610 | −0.103 | O–C 1.13 | C–I 4.37, O–I 4.43 | 3.63 | 0.05 | yes |
| whole | whole | −74.2005 | −58.0610 | −0.100 | O–C 1.13 | C–I 3.97, O–I 4.12 | 3.98 | 0.05 | yes |
| whole | whole | −74.1954 | −58.0610 | −0.095 | O–C 1.13 | C–I 3.71, O–I 3.86 | 2.00 | 0.07 | yes |
| whole | whole | −74.1937 | −58.0610 | −0.093 | O–C 1.13 | C–I 3.85, O–I 3.98 | 3.54 | 0.05 | yes |
| whole | whole | −74.1739 | −58.0610 | −0.073 | O–C 1.13 | C–I 3.96, O–I 3.99 | 3.32 | 0.10 | yes |

### NH₃

| Started | Ended | Energy (eV) | E_slab (eV) | Adsorption energy (eV) | Its bonds (Å) | Closest contacts (Å) | Height (Å) | Face's largest move (Å) | Counts |
| --- | --- | --- | --- | --- | --- | --- | --- | --- | --- |
| whole | whole | −79.0764 | −58.0610 | −0.239 | N–H 1.01, N–H 1.01, N–H 1.01 | H–I 3.26, N–I 3.59 | 0.07 | 0.13 | yes |
| whole | whole | −79.0719 | −58.0610 | −0.234 | N–H 1.01, N–H 1.01, N–H 1.01 | H–I 3.36, N–I 3.57 | 0.17 | 0.08 | yes |
| whole | whole | −79.0451 | −58.0610 | −0.207 | N–H 1.01, N–H 1.01, N–H 1.01 | H–I 3.21, N–I 3.92 | 0.63 | 0.08 | yes |
| whole | whole | −79.0417 | −58.0610 | −0.204 | N–H 1.01, N–H 1.01, N–H 1.01 | H–I 3.06, N–I 4.03 | −0.24 | 0.18 | yes |
| whole | whole | −79.0396 | −58.0610 | −0.202 | N–H 1.01, N–H 1.01, N–H 1.01 | H–I 3.45, N–I 3.81 | 0.39 | 0.06 | yes |
| whole | whole | −79.0123 | −58.0610 | −0.175 | N–H 1.01, N–H 1.01, N–H 1.01 | N–I 3.50, H–I 3.50 | 1.11 | 0.11 | yes |
| whole | whole | −78.9937 | −58.0610 | −0.156 | N–H 1.01, N–H 1.01, N–H 1.01 | H–I 3.25, N–I 3.60 | 1.01 | 0.10 | yes |
| whole | whole | −78.9727 | −58.0610 | −0.135 | N–H 1.01, N–H 1.01, N–H 1.01 | H–I 3.61, N–I 3.82 | 1.63 | 0.07 | yes |
| whole | whole | −78.9297 | −58.0610 | −0.092 | N–H 1.01, N–H 1.01, N–H 1.01 | H–I 3.36, N–I 3.72 | 3.17 | 0.08 | yes |
| whole | whole | −78.9292 | −58.0610 | −0.091 | N–H 1.01, N–H 1.01, N–H 1.01 | H–I 3.31, N–I 3.92 | 3.23 | 0.07 | yes |
| whole | whole | −78.9253 | −58.0610 | −0.088 | N–H 1.01, N–H 1.01, N–H 1.01 | H–I 3.34, N–I 3.82 | 3.51 | 0.06 | yes |
| whole | whole | −78.9180 | −58.0610 | −0.080 | N–H 1.01, N–H 1.01, N–H 1.01 | H–I 3.03, N–I 3.95 | 3.80 | 0.09 | yes |
| whole | whole | −78.9087 | −58.0610 | −0.071 | N–H 1.01, N–H 1.01, N–H 1.01 | H–I 3.34, N–I 3.91 | 2.72 | 0.11 | yes |
| whole | whole | −78.9026 | −58.0610 | −0.065 | N–H 1.01, N–H 1.01, N–H 1.01 | H–I 3.37, N–I 4.25 | 3.65 | 0.06 | yes |

For the most strongly bound try, CO₂, E = −83.2327 − (−58.0610) − (−24.7570) = −0.415 eV. The whole search took 113 s on a machine with 60 CPU cores.

## The check in DFT

These lowest tries are run as they are in r²SCAN+rVV10, with a dipole correction, a 600 eV cutoff and a 2×2×1 mesh. Forces remain, since DFT relaxes nothing here and the held atoms never moved. For the clean slab VASP printed:

```
       N       E                     dE             d eps       ncg     rms          rms(c)
DAV:   1    -0.428416899881E+03   -0.42842E+03   -0.59645E+00  1515   0.251E+01    0.472E+00
DAV:   2    -0.428283366890E+03    0.13353E+00   -0.11770E+00  1365   0.231E+01    0.289E+00
DAV:   3    -0.428293167646E+03   -0.98008E-02   -0.83960E-02  1635   0.500E+00    0.110E+00
DAV:   4    -0.428292174058E+03    0.99359E-03   -0.10914E-02  1560   0.326E+00    0.199E-01
DAV:   5    -0.428292099751E+03    0.74307E-04   -0.26625E-03  1395   0.181E+00    0.141E-01
DAV:   6    -0.428292187982E+03   -0.88231E-04   -0.11268E-03  1425   0.403E-01    0.998E-02
DAV:   7    -0.428292168580E+03    0.19403E-04   -0.86251E-04  1320   0.788E-01    0.298E-02
DAV:   8    -0.428292120569E+03    0.48011E-04   -0.28440E-04   840   0.566E-01    0.207E-02
DAV:   9    -0.428292125545E+03   -0.49764E-05   -0.61820E-05   960   0.270E-01
   1 F= -.42829213E+03 E0= -.42829213E+03  d E =-.489052E-16

  FREE ENERGIE OF THE ION-ELECTRON SYSTEM (eV)
  ---------------------------------------------------
  free  energy   TOTEN  =      -428.29212555 eV

  energy  without entropy=     -428.29212555  energy(sigma->0) =     -428.29212555

 dipolmoment           0.000000      0.000000      0.003109 electrons x Angstroem
```

With CO₂:

```
       N       E                     dE             d eps       ncg     rms          rms(c)
DAV:   1    -0.453858270258E+03   -0.45386E+03   -0.56087E+00  1680   0.182E+01    0.457E+00
DAV:   2    -0.453759056397E+03    0.99214E-01   -0.86943E-01  1590   0.172E+01    0.287E+00
DAV:   3    -0.453766143303E+03   -0.70869E-02   -0.76851E-02  1875   0.440E+00    0.900E-01
DAV:   4    -0.453765504864E+03    0.63844E-03   -0.11321E-02  1635   0.165E+00    0.187E-01
DAV:   5    -0.453765652401E+03   -0.14754E-03   -0.24372E-03  1530   0.122E+00    0.178E-01
DAV:   6    -0.453765749606E+03   -0.97205E-04   -0.63957E-04  1380   0.720E-01    0.121E-01
DAV:   7    -0.453765813655E+03   -0.64049E-04   -0.38997E-04  1440   0.474E-01    0.315E-02
DAV:   8    -0.453765790591E+03    0.23065E-04   -0.14786E-04  1185   0.206E-01
   1 F= -.45376579E+03 E0= -.45376579E+03  d E =-.330661E-19

  FREE ENERGIE OF THE ION-ELECTRON SYSTEM (eV)
  ---------------------------------------------------
  free  energy   TOTEN  =      -453.76579059 eV

  energy  without entropy=     -453.76579059  energy(sigma->0) =     -453.76579059

 dipolmoment           0.000000      0.000000      0.003148 electrons x Angstroem

 POSITION                                       TOTAL-FORCE (eV/Angst)
 -----------------------------------------------------------------------------------
      3.25854      3.48337     10.39564        -0.018491      0.002713     -0.025780
      5.87901      5.83491     16.85857        -0.027607     -0.052207      0.034262
      3.26993      7.88810     19.56830        -0.004766     -0.077789     -0.035709
      1.10083      0.81543     20.16389        -0.027131      0.201810      0.093607
      3.55322      6.92709     18.98112         0.067366     -0.136695     -0.105107
      2.24749      3.85568      9.14088         0.016380     -0.015226     -0.026915
      3.47842      8.01468      9.14002         0.006775      0.000419     -0.005641
      7.76348      2.58970     11.60163        -0.005836     -0.016060     -0.033849
      3.44422      2.38533     11.61183        -0.009435     -0.011970      0.024637
      5.67198      6.89240     15.61844        -0.001197      0.052106     -0.037135
      9.59458      6.68803     15.62864        -0.003108      0.033129      0.035412
      5.65246      1.31779     18.10622         0.010417     -0.053508     -0.039552
      6.86714      5.43466     18.10917         0.034362      0.025057      0.053861
      2.05341      1.88945      7.39515        -0.024944      0.010215      0.013478
      3.43852      5.76797      7.77645         0.033545     -0.020472      0.013174
      8.06576      4.52515      9.86881         0.013617      0.004149      0.039557
      7.59806      0.25945     10.43577         0.017862      0.008581     -0.023530
      5.49479      7.93219     10.79624        -0.024364     -0.006547      0.017329
      5.59006      2.99874     12.99557         0.040533      0.028692     -0.004762
      1.47451      2.62643     13.33572        -0.020178      0.009704     -0.059926
      7.64169      6.65130     13.89454        -0.039660     -0.003001     -0.008920
      3.52614      6.27899     14.23470         0.013518      0.009568      0.039663
      3.59238      1.32950     16.49778        -0.006931     -0.009684      0.008058
      7.82540      1.05897     16.68219        -0.053550      0.027860      0.050699
      9.27993      4.74762     17.33453        -0.044470     -0.036932      0.047681
      5.69816      3.52869     19.49621         0.031540      0.052758     -0.023634
      7.21295      7.40654     19.84503         0.025751     -0.026671     -0.040958
 -----------------------------------------------------------------------------------
    total drift:                                0.078512      0.018103     -0.009702
```

For CO₂ alone:

```
  FREE ENERGIE OF THE ION-ELECTRON SYSTEM (eV)
  ---------------------------------------------------
  free  energy   TOTEN  =       -25.19075556 eV

  energy  without entropy=      -25.19075556  energy(sigma->0) =      -25.19075556
```

So E = −453.7658 − (−428.2921) − (−25.1908) = −0.283 eV, against PET-MAD's −0.415. The largest force on the molecule's atoms is 0.22 eV/Å.

With H₂O:

```
       N       E                     dE             d eps       ncg     rms          rms(c)
DAV:   1    -0.443771542169E+03   -0.44377E+03   -0.57733E+00  1695   0.208E+01    0.450E+00
DAV:   2    -0.443653413489E+03    0.11813E+00   -0.10795E+00  1695   0.198E+01    0.287E+00
DAV:   3    -0.443661093188E+03   -0.76797E-02   -0.74815E-02  1860   0.469E+00    0.109E+00
DAV:   4    -0.443660262156E+03    0.83103E-03   -0.13710E-02  1830   0.278E+00    0.172E-01
DAV:   5    -0.443660374778E+03   -0.11262E-03   -0.29235E-03  1815   0.131E+00    0.178E-01
DAV:   6    -0.443660471782E+03   -0.97005E-04   -0.68767E-04  1695   0.262E-01    0.156E-01
DAV:   7    -0.443660537944E+03   -0.66162E-04   -0.70603E-04  1605   0.708E-01    0.488E-02
DAV:   8    -0.443660474781E+03    0.63163E-04   -0.20283E-04  1125   0.399E-01    0.328E-02
DAV:   9    -0.443660459382E+03    0.15399E-04   -0.85820E-05  1230   0.173E-01
   1 F= -.44366046E+03 E0= -.44366046E+03  d E =-.915338E-13

  FREE ENERGIE OF THE ION-ELECTRON SYSTEM (eV)
  ---------------------------------------------------
  free  energy   TOTEN  =      -443.66045938 eV

  energy  without entropy=     -443.66045938  energy(sigma->0) =     -443.66045938

 dipolmoment           0.000000      0.000000     -0.017343 electrons x Angstroem

 POSITION                                       TOTAL-FORCE (eV/Angst)
 -----------------------------------------------------------------------------------
      3.25854      3.48337     10.39564        -0.013822      0.001663     -0.020204
      5.88677      5.81621     16.82520        -0.006078     -0.079610      0.051679
      3.01568      7.43830     18.57946        -0.036665      0.048668     -0.011464
      4.32923      7.23988     19.32466         0.008322      0.035163     -0.000337
      3.64936      6.76068     18.83797         0.082583     -0.064404     -0.017207
      2.24749      3.85568      9.14088         0.018488     -0.013571     -0.027214
      3.47842      8.01468      9.14002         0.009318      0.000051     -0.002542
      7.76348      2.58970     11.60163        -0.002790     -0.015787     -0.033733
      3.44422      2.38533     11.61183        -0.004419     -0.015197      0.028164
      5.67198      6.89240     15.61844        -0.046292      0.084620     -0.032464
      9.59458      6.68803     15.62864         0.008002      0.001866      0.018473
      5.64093      1.33015     18.10432         0.007236     -0.041701     -0.052394
      6.85991      5.42024     18.07982         0.042688      0.015197      0.037812
      2.05341      1.88945      7.39515        -0.020091      0.010410      0.018484
      3.43852      5.76797      7.77645         0.037922     -0.020979      0.017458
      8.06576      4.52515      9.86881         0.019661      0.003680      0.042254
      7.59806      0.25945     10.43577         0.024134      0.009950     -0.021419
      5.49479      7.93219     10.79624        -0.019813     -0.004813      0.020526
      5.59006      2.99874     12.99557         0.056167      0.034121     -0.010603
      1.47451      2.62643     13.33572        -0.028991      0.011036     -0.055195
      7.64169      6.65130     13.89454         0.040475      0.013472     -0.004144
      3.52614      6.27899     14.23470         0.002210      0.020913      0.042431
      3.63046      1.35375     16.44193        -0.001516     -0.011275     -0.017288
      7.87101      1.03540     16.75488        -0.086575     -0.028118      0.035525
      9.29805      4.76766     17.36147        -0.099071     -0.013594      0.065047
      5.65916      3.54779     19.47900        -0.027861      0.018463     -0.034536
      7.16306      7.40219     19.82676         0.036779     -0.000224     -0.037109
 -----------------------------------------------------------------------------------
    total drift:                               -0.036552      0.017295     -0.095649
```

For H₂O alone:

```
  FREE ENERGIE OF THE ION-ELECTRON SYSTEM (eV)
  ---------------------------------------------------
  free  energy   TOTEN  =       -15.06444121 eV

  energy  without entropy=      -15.06444121  energy(sigma->0) =      -15.06444121
```

So E = −443.6605 − (−428.2921) − (−15.0644) = −0.304 eV, against PET-MAD's −0.276. The largest force on the molecule's atoms is 0.11 eV/Å.

With NH₃:

```
       N       E                     dE             d eps       ncg     rms          rms(c)
DAV:   1    -0.448819810579E+03   -0.44882E+03   -0.58385E+00  1680   0.211E+01    0.455E+00
DAV:   2    -0.448698334184E+03    0.12148E+00   -0.10941E+00  1725   0.197E+01    0.288E+00
DAV:   3    -0.448706079038E+03   -0.77449E-02   -0.75139E-02  1845   0.473E+00    0.107E+00
DAV:   4    -0.448705113781E+03    0.96526E-03   -0.12483E-02  1800   0.266E+00    0.196E-01
DAV:   5    -0.448705287182E+03   -0.17340E-03   -0.29058E-03  1710   0.126E+00    0.189E-01
DAV:   6    -0.448705377672E+03   -0.90490E-04   -0.66528E-04  1485   0.377E-01    0.127E-01
DAV:   7    -0.448705391833E+03   -0.14160E-04   -0.45894E-04  1425   0.676E-01    0.221E-02
DAV:   8    -0.448705370689E+03    0.21144E-04   -0.10101E-04  1200   0.293E-01
   1 F= -.44870537E+03 E0= -.44870537E+03  d E =-.133319E-22

  FREE ENERGIE OF THE ION-ELECTRON SYSTEM (eV)
  ---------------------------------------------------
  free  energy   TOTEN  =      -448.70537069 eV

  energy  without entropy=     -448.70537069  energy(sigma->0) =     -448.70537069

 dipolmoment           0.000000      0.000000     -0.092991 electrons x Angstroem

 POSITION                                       TOTAL-FORCE (eV/Angst)
 -----------------------------------------------------------------------------------
      3.25854      3.48337     10.39564        -0.016955      0.002246     -0.024180
      5.87906      5.87449     16.89027        -0.009479     -0.056421      0.028841
      0.63179      1.64559     20.26626        -0.078877     -0.046454      0.045782
      1.75281      1.51310     19.10474         0.050837     -0.039986     -0.051064
      2.10186      2.29633     20.48534         0.059454      0.017090      0.039085
      1.37393      2.14938     19.79640        -0.024315      0.066845     -0.020687
      2.24749      3.85568      9.14088         0.016475     -0.014558     -0.027315
      3.47842      8.01468      9.14002         0.008297      0.000015     -0.004787
      7.76348      2.58970     11.60163        -0.005295     -0.014213     -0.032530
      3.44422      2.38533     11.61183        -0.007132     -0.011793      0.026714
      5.67198      6.89240     15.61844         0.020745      0.073796     -0.080061
      9.59458      6.68803     15.62864        -0.038590      0.065279      0.092397
      5.64855      1.34432     18.06312         0.011809     -0.038012      0.015513
      6.89810      5.47127     18.12572         0.056581     -0.002564      0.075035
      2.05341      1.88945      7.39515        -0.023195      0.010353      0.014452
      3.43852      5.76797      7.77645         0.034885     -0.021609      0.014363
      8.06576      4.52515      9.86881         0.015558      0.005250      0.039541
      7.59806      0.25945     10.43577         0.018478      0.007557     -0.021867
      5.49479      7.93219     10.79624        -0.023005     -0.006077      0.018736
      5.59006      2.99874     12.99557         0.050055      0.031390     -0.016925
      1.47451      2.62643     13.33572        -0.032675      0.015362     -0.068473
      7.64169      6.65130     13.89454        -0.025733     -0.021410      0.004624
      3.52614      6.27899     14.23470         0.038774      0.009814      0.035353
      3.61784      1.36605     16.42398        -0.024115      0.000973     -0.003725
      7.84321      1.07086     16.69905        -0.060413     -0.022392      0.019050
      9.33400      4.82753     17.42219        -0.052745      0.006511      0.012567
      5.68065      3.55451     19.48116         0.014048      0.082731     -0.073670
      7.10696      7.48234     19.84512         0.026527     -0.099723     -0.056768
 -----------------------------------------------------------------------------------
    total drift:                                0.047660      0.025966     -0.043402
```

For NH₃ alone:

```
  FREE ENERGIE OF THE ION-ELECTRON SYSTEM (eV)
  ---------------------------------------------------
  free  energy   TOTEN  =       -20.19720939 eV

  energy  without entropy=      -20.19720939  energy(sigma->0) =      -20.19720939
```

So E = −448.7054 − (−428.2921) − (−20.1972) = −0.216 eV, against PET-MAD's −0.239. The largest force on the molecule's atoms is 0.10 eV/Å.

## Result

| Molecule | PET-MAD (eV) | DFT at that geometry, where checked (eV) | Closest contacts (Å) |
| --- | --- | --- | --- |
| CO₂ | −0.41 | −0.28 | O–H 3.33, C–I 3.61 |
| H₂O | −0.28 | −0.30 | H–I 2.87, O–H 3.15 |
| NH₃ | −0.24 | −0.22 | H–I 3.26, N–I 3.59 |
| CO | −0.19 |  | C–H 3.40, O–I 4.06 |
| H₂O, split | 1.25 or lower |  | H–I 1.85, O–Zn 1.88 |

DFT differs from PET-MAD by +0.13, −0.03 and +0.02 eV. The largest in size, 0.13 eV, is taken as PET-MAD's error bar for the molecules that were checked.

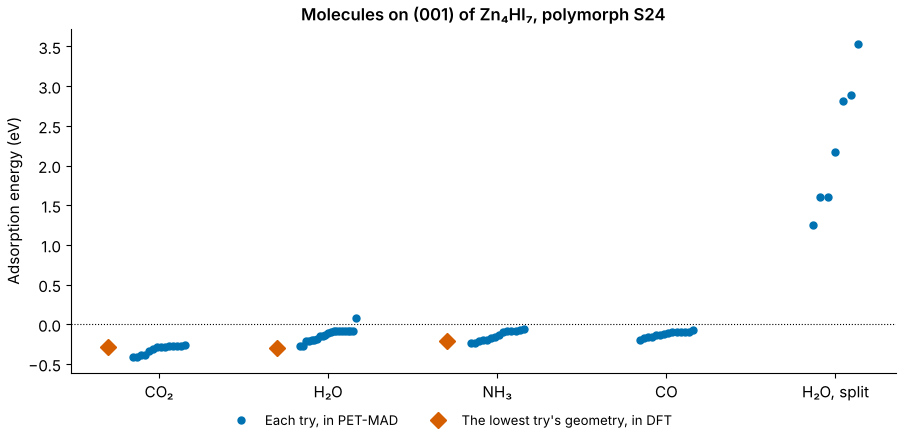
The adsorption energy at the end of each try that counts. Below zero the molecule is bound.

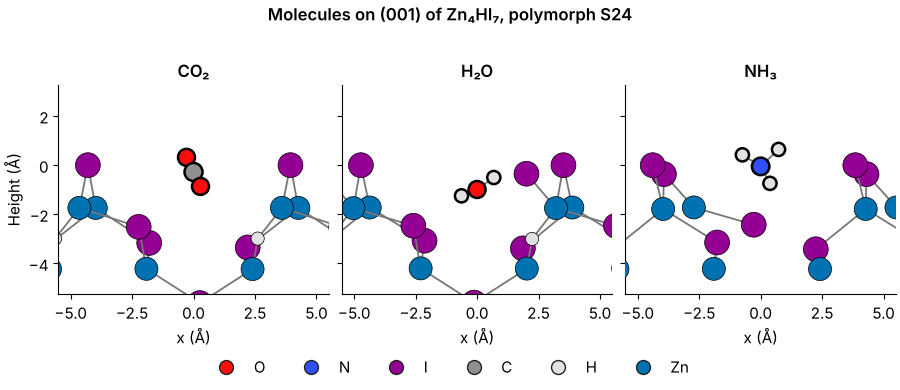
The geometries of the most strongly bound molecules in PET-MAD, seen along y, with a slice of the slab 7.2 Å deep. The molecule's atoms have heavy outlines and are drawn in front, and heights are from the face's outermost atom, which can lie outside the slice.

## Limits

These are static energies at 0 K for one molecule in each cell, with no zero-point energy or entropy. No barrier to splitting was calculated, and a search from random starts can miss the lowest site. Molecules with a spin, such as O₂, were left out, as PET-MAD has none. CO₂ was only started straight, and its lowest try stayed nearly so. Bent and bonded to the face, it might bind far more strongly. The lowest try of H₂O, split hadn't finished relaxing, so its energy is an upper bound in PET-MAD. Under H₂O, split, an atom of the face moves 3.4 Å.

Further known sources of error: an incomplete relaxation.
